# Photoelasticity: BaSr2Br3Cl3, polymorph F1

The nominal charges in BaSr2Br3Cl3 are Ba +2, Sr +2, Br -1 and Cl -1.

## Ordering F1-22 (P1)

It stands for 92% of the polymorph at 300 K. Its modes are its own, so what follows isn't averaged with other orderings.

The modes are from r²SCAN+rVV10, and the response to a field from r²SCAN, in our DFT code.

A strain changes the refractive indices. The photoelastic tensor p is the slope of the inverse of ε∞ against the strain.

The relaxed cell was strained in each of the six ways, in both senses, with the atoms held at their fractional places. The stress in GPa, positive in tension, and the forces in eV/Å are from r²SCAN+rVV10 on a mesh of 3×3×3 k-points. ε∞ is from r²SCAN on a mesh of 2×2×2. Shears are engineering strains, and tensors are listed as xx, yy, zz, yz, xz and xy. Our DFT code returned:

```
strain xx +1%
stress 0.6424 0.2466 0.2248 0.0127 0.0146 -0.0070
ε∞ 3.299854 3.313856 3.322431 -0.001390 0.004425 -0.000299
Cl1 0.01424 0.00395 -0.01421
Cl2 -0.01009 -0.01019 0.00105
Cl3 0.00858 0.00914 -0.00305
Cl4 -0.01799 -0.00123 0.01723
Cl5 0.00488 -0.00155 -0.00695
Cl6 -0.01187 -0.00612 0.00968
Cl7 0.01285 0.00848 -0.00183
Cl8 -0.00369 -0.00060 0.00804
Cl9 0.01108 0.00327 -0.01278
Cl10 -0.00742 -0.00678 0.00106
Cl11 0.00871 0.00841 -0.00593
Cl12 -0.00883 0.00051 0.00942
Br1 -0.00763 0.00218 -0.00085
Br2 -0.00990 -0.00760 -0.00944
Br3 0.00823 0.00314 0.00394
Br4 0.00480 0.00167 0.00417
Br5 0.00339 -0.00893 -0.00239
Br6 0.00592 -0.00597 -0.00115
Br7 -0.00405 0.00788 0.00209
Br8 0.00328 0.00987 0.00405
Br9 -0.00377 -0.00837 -0.00315
Br10 -0.00635 -0.00704 -0.00411
Br11 -0.00019 0.00775 0.00482
Br12 0.00795 0.00020 0.00395
Sr1 -0.01509 0.00997 0.00363
Sr2 0.01031 -0.00693 -0.00125
Sr3 -0.01112 0.00721 0.00462
Sr4 0.01606 0.00855 0.00078
Sr5 0.01227 -0.00931 -0.00264
Sr6 -0.01380 0.00307 0.00187
Sr7 -0.01349 -0.00613 -0.00541
Sr8 0.01312 0.00742 0.00194
Ba1 0.01951 -0.00479 -0.00332
Ba2 -0.01414 -0.00905 -0.00005
Ba3 0.01240 0.01157 -0.00546
Ba4 -0.01814 -0.01365 0.00163

strain xx -1%
stress -0.7129 -0.2672 -0.2430 -0.0131 -0.0203 0.0108
ε∞ 3.345796 3.348798 3.354845 -0.000016 0.007713 -0.001450
Cl1 -0.01758 -0.00287 0.01732
Cl2 0.01295 0.01279 -0.00325
Cl3 -0.01177 -0.01128 0.00481
Cl4 0.02089 0.00166 -0.02071
Cl5 -0.00789 -0.00060 0.01003
Cl6 0.01361 0.00633 -0.01151
Cl7 -0.01640 -0.00916 0.00336
Cl8 0.00789 0.00174 -0.01104
Cl9 -0.01259 -0.00358 0.01455
Cl10 0.00881 0.00574 -0.00235
Cl11 -0.01000 -0.01034 0.00836
Cl12 0.01216 0.00204 -0.01310
Br1 0.00586 -0.00043 0.00160
Br2 0.01225 0.00826 0.01018
Br3 -0.01087 -0.00163 -0.00667
Br4 -0.00262 -0.00299 -0.00306
Br5 -0.00488 0.01084 -0.00086
Br6 -0.00422 0.00625 0.00332
Br7 0.00273 -0.00930 -0.00165
Br8 -0.00225 -0.00924 -0.00181
Br9 0.00202 0.00673 0.00192
Br10 0.00803 0.00418 0.00733
Br11 -0.00159 -0.00702 -0.00667
Br12 -0.00554 -0.00006 -0.00146
Sr1 0.01605 -0.00380 -0.00958
Sr2 -0.01249 0.00865 0.00500
Sr3 0.01163 -0.00799 -0.00936
Sr4 -0.01514 -0.00711 0.00083
Sr5 -0.01319 0.01078 0.00622
Sr6 0.01476 -0.00459 -0.00531
Sr7 0.01303 0.00835 0.00126
Sr8 -0.01150 -0.00795 -0.00064
Ba1 -0.01778 0.00274 0.00819
Ba2 0.01365 0.00703 -0.00033
Ba3 -0.01281 -0.01226 0.00959
Ba4 0.01476 0.00809 -0.00451

strain yy +1%
stress 0.2448 0.6791 0.2595 -0.0196 0.0104 -0.0219
ε∞ 3.305727 3.309214 3.321279 0.000529 0.006094 -0.000007
Cl1 0.00014 -0.00090 0.01211
Cl2 0.01653 0.01203 0.00895
Cl3 -0.01850 -0.01158 -0.01117
Cl4 0.00076 0.00047 -0.02145
Cl5 -0.00134 0.00038 0.01590
Cl6 0.01159 -0.00339 0.00262
Cl7 -0.01721 -0.00335 -0.00943
Cl8 0.00058 0.00164 -0.01934
Cl9 0.00063 -0.00465 0.01039
Cl10 0.00977 0.00185 0.00725
Cl11 -0.01776 -0.01186 -0.01262
Cl12 0.00104 -0.00090 -0.01877
Br1 -0.00188 -0.00675 0.00534
Br2 -0.00044 -0.00363 0.00120
Br3 0.00080 0.01216 -0.00769
Br4 0.00379 0.00286 -0.00242
Br5 0.00336 0.00634 -0.00429
Br6 -0.01139 0.00106 0.00870
Br7 0.00973 0.00059 -0.00323
Br8 0.00211 0.00643 0.00429
Br9 0.00089 -0.00375 0.00135
Br10 -0.00458 -0.01179 0.01341
Br11 0.00609 0.00033 -0.00235
Br12 -0.00118 -0.00042 0.00259
Sr1 -0.00835 0.01284 -0.01641
Sr2 0.01142 0.00166 0.01169
Sr3 -0.00901 0.00308 -0.01101
Sr4 -0.00480 0.01494 -0.01110
Sr5 0.00793 -0.00811 0.01871
Sr6 -0.01178 0.00087 -0.01018
Sr7 0.01096 -0.01109 0.01558
Sr8 -0.00690 0.00632 -0.01250
Ba1 0.00595 -0.00308 0.01950
Ba2 0.01084 0.00127 0.01130
Ba3 -0.01009 0.00206 -0.00669
Ba4 0.01030 -0.00390 0.00976

strain yy -1%
stress -0.2691 -0.7447 -0.2813 0.0219 -0.0143 0.0271
ε∞ 3.339720 3.353752 3.356054 -0.001944 0.006046 -0.001718
Cl1 -0.00141 0.00352 -0.01410
Cl2 -0.01835 -0.01364 -0.01140
Cl3 0.02003 0.01361 0.01312
Cl4 -0.00044 -0.00152 0.02374
Cl5 0.00019 -0.00143 -0.01704
Cl6 -0.01400 0.00123 -0.00372
Cl7 0.01859 0.00596 0.01141
Cl8 0.00183 -0.00198 0.02089
Cl9 -0.00027 0.00622 -0.01312
Cl10 -0.01252 -0.00604 -0.00879
Cl11 0.02162 0.01417 0.01495
Cl12 0.00018 0.00219 0.02007
Br1 0.00274 0.01006 -0.00464
Br2 -0.00056 0.00245 -0.00059
Br3 -0.00041 -0.01017 0.00550
Br4 -0.00457 -0.00537 0.00355
Br5 -0.00167 -0.00480 0.00166
Br6 0.01190 -0.00266 -0.00658
Br7 -0.00966 -0.00037 0.00347
Br8 -0.00426 -0.00659 -0.00254
Br9 0.00009 0.00272 -0.00241
Br10 0.00385 0.00819 -0.01119
Br11 -0.00580 0.00253 0.00034
Br12 0.00142 -0.00031 -0.00030
Sr1 0.00783 -0.00762 0.01426
Sr2 -0.01329 0.00038 -0.01069
Sr3 0.00888 -0.00428 0.00937
Sr4 0.00861 -0.01103 0.01386
Sr5 -0.00791 0.01018 -0.01868
Sr6 0.01212 -0.00328 0.00949
Sr7 -0.01451 0.01095 -0.02185
Sr8 0.01129 -0.00439 0.01546
Ba1 -0.00306 0.00211 -0.01816
Ba2 -0.01376 -0.00623 -0.01318
Ba3 0.01201 0.00060 0.01133
Ba4 -0.01673 -0.00537 -0.01349

strain zz +1%
stress 0.2232 0.2599 0.6621 0.0270 -0.0120 0.0219
ε∞ 3.306584 3.313843 3.315405 -0.001693 0.007757 -0.002486
Cl1 -0.00831 -0.00050 -0.00410
Cl2 -0.00691 -0.00790 -0.00890
Cl3 0.00777 0.00925 0.01285
Cl4 0.01166 0.00281 0.00939
Cl5 -0.00039 -0.00185 -0.00797
Cl6 -0.01057 -0.00179 -0.01351
Cl7 0.00559 0.00061 0.01051
Cl8 0.00165 0.00208 0.01058
Cl9 -0.00387 -0.00307 -0.00590
Cl10 -0.00483 -0.00311 -0.00689
Cl11 0.01572 0.00931 0.02149
Cl12 0.00656 0.00157 0.00964
Br1 0.00593 0.00140 -0.01379
Br2 0.00208 -0.00494 -0.00114
Br3 -0.00705 0.00057 0.00173
Br4 -0.00360 0.00202 0.01273
Br5 0.00085 -0.00143 0.00451
Br6 0.00031 -0.00660 -0.00617
Br7 -0.00088 -0.00219 0.00233
Br8 -0.00396 -0.00277 -0.00782
Br9 0.00297 -0.00267 -0.00534
Br10 0.00183 -0.00027 0.00270
Br11 -0.00233 0.00925 0.00362
Br12 -0.00302 0.00251 -0.00576
Sr1 0.00708 0.01463 0.02570
Sr2 -0.00870 -0.00486 -0.02657
Sr3 0.00603 0.00606 0.01994
Sr4 0.01094 0.01302 0.01200
Sr5 -0.00842 -0.00869 -0.02629
Sr6 0.00425 0.00581 0.02462
Sr7 -0.00996 -0.01141 -0.02189
Sr8 0.01288 0.00874 0.01810
Ba1 -0.00376 -0.00648 -0.02941
Ba2 -0.01404 -0.01432 -0.01683
Ba3 0.00885 0.01356 0.01627
Ba4 -0.01234 -0.01837 -0.01039

strain zz -1%
stress -0.2445 -0.2808 -0.7306 -0.0306 0.0125 -0.0235
ε∞ 3.338774 3.348846 3.362205 0.000337 0.004356 0.000801
Cl1 0.00883 0.00358 0.00592
Cl2 0.00910 0.01041 0.01283
Cl3 -0.01050 -0.01149 -0.01777
Cl4 -0.01310 -0.00420 -0.01173
Cl5 0.00025 0.00146 0.01094
Cl6 0.01203 0.00204 0.01877
Cl7 -0.00832 -0.00100 -0.01500
Cl8 -0.00047 -0.00280 -0.01350
Cl9 0.00592 0.00498 0.00675
Cl10 0.00573 0.00191 0.01121
Cl11 -0.01654 -0.01138 -0.02651
Cl12 -0.00667 -0.00071 -0.01283
Br1 -0.00757 -0.00091 0.01576
Br2 -0.00289 0.00552 -0.00067
Br3 0.00770 0.00081 -0.00242
Br4 0.00517 -0.00238 -0.01294
Br5 -0.00078 0.00142 -0.00852
Br6 0.00003 0.00720 0.00685
Br7 0.00102 0.00097 0.00002
Br8 0.00400 0.00514 0.01126
Br9 -0.00403 -0.00031 0.00445
Br10 -0.00268 -0.00285 -0.00174
Br11 0.00262 -0.00892 -0.00352
Br12 0.00492 -0.00116 0.00938
Sr1 -0.00874 -0.01089 -0.03318
Sr2 0.00842 0.00844 0.03280
Sr3 -0.00726 -0.00860 -0.02583
Sr4 -0.00996 -0.01036 -0.01225
Sr5 0.00948 0.01213 0.03189
Sr6 -0.00516 -0.00961 -0.03031
Sr7 0.00951 0.01246 0.02015
Sr8 -0.01179 -0.00791 -0.01905
Ba1 0.00764 0.00757 0.03637
Ba2 0.01493 0.01079 0.01818
Ba3 -0.01047 -0.01253 -0.01454
Ba4 0.00961 0.01116 0.00880

strain yz +2%
stress 0.0145 -0.0665 0.0363 0.4273 0.0539 0.0130
ε∞ 3.321499 3.334214 3.336738 -0.005976 0.002955 -0.000946
Cl1 -0.02368 0.01789 -0.00764
Cl2 0.00115 0.02870 -0.02538
Cl3 0.00090 -0.03129 0.02837
Cl4 0.03965 -0.03957 0.00963
Cl5 -0.02361 0.02194 -0.00795
Cl6 -0.00394 0.01028 -0.00988
Cl7 0.00813 -0.02412 0.01005
Cl8 0.02794 -0.02822 0.01105
Cl9 -0.02389 0.01438 -0.01197
Cl10 -0.00041 0.02118 -0.01569
Cl11 -0.00166 -0.03551 0.02919
Cl12 0.02608 -0.02709 0.00598
Br1 0.01304 0.01040 -0.00556
Br2 0.01220 -0.00102 -0.01616
Br3 -0.01426 -0.00353 0.00512
Br4 -0.01192 -0.00555 0.01532
Br5 0.00542 -0.00035 -0.01075
Br6 0.00321 0.01091 -0.01745
Br7 0.00002 -0.00041 -0.00014
Br8 -0.00722 0.00685 0.00019
Br9 0.01023 0.00058 -0.01408
Br10 0.00469 0.01484 -0.00395
Br11 -0.01227 0.00045 0.02286
Br12 -0.01389 -0.00214 0.01197
Sr1 0.01950 -0.02343 0.01753
Sr2 -0.02708 0.02221 -0.00688
Sr3 0.02329 -0.02027 0.00675
Sr4 0.01721 -0.02824 0.01820
Sr5 -0.02605 0.03451 -0.01235
Sr6 0.01763 -0.01713 0.00992
Sr7 -0.02245 0.04337 -0.02221
Sr8 0.02214 -0.03218 0.01246
Ba1 -0.02181 0.02982 -0.00639
Ba2 -0.01217 0.03098 -0.01803
Ba3 0.00353 -0.02702 0.01993
Ba4 -0.00966 0.02776 -0.02203

strain yz -2%
stress -0.0372 0.0168 -0.0784 -0.4205 -0.0539 -0.0105
ε∞ 3.323829 3.328620 3.340494 0.004608 0.009094 -0.000968
Cl1 0.02196 -0.01623 0.00633
Cl2 -0.00149 -0.02568 0.02378
Cl3 -0.00098 0.02867 -0.02726
Cl4 -0.03881 0.03864 -0.00743
Cl5 0.02298 -0.02426 0.00589
Cl6 0.00242 -0.00963 0.01018
Cl7 -0.00807 0.02357 -0.01033
Cl8 -0.02621 0.02892 -0.00854
Cl9 0.02403 -0.01346 0.00878
Cl10 -0.00100 -0.02135 0.01541
Cl11 0.00315 0.03252 -0.02761
Cl12 -0.02547 0.03018 -0.00485
Br1 -0.01333 -0.00970 0.00619
Br2 -0.01324 0.00307 0.01590
Br3 0.01508 0.00281 -0.00728
Br4 0.01213 0.00607 -0.01410
Br5 -0.00443 -0.00029 0.00783
Br6 -0.00222 -0.01017 0.01909
Br7 -0.00036 -0.00061 0.00061
Br8 0.00655 -0.00368 0.00229
Br9 -0.00997 -0.00464 0.01249
Br10 -0.00484 -0.01612 0.00543
Br11 0.01265 -0.00077 -0.02427
Br12 0.01511 0.00356 -0.00975
Sr1 -0.02036 0.03443 -0.01947
Sr2 0.02635 -0.02777 0.00734
Sr3 -0.02412 0.02622 -0.00794
Sr4 -0.01380 0.02613 -0.02073
Sr5 0.02680 -0.03911 0.01231
Sr6 -0.01772 0.02121 -0.01031
Sr7 0.01937 -0.03715 0.02209
Sr8 -0.01849 0.02883 -0.01581
Ba1 0.02463 -0.03881 0.00735
Ba2 0.00972 -0.02907 0.02349
Ba3 -0.00175 0.02247 -0.02208
Ba4 0.00375 -0.02880 0.02495

strain xz +2%
stress 0.0121 0.0150 -0.0415 0.0512 0.3888 0.0143
ε∞ 3.319698 3.331544 3.342206 -0.003754 0.003852 -0.002290
Cl1 -0.03377 -0.00922 -0.01211
Cl2 0.00569 0.00231 -0.01368
Cl3 -0.00885 -0.00067 0.01460
Cl4 0.03666 0.02681 0.02226
Cl5 -0.01141 -0.00917 0.00645
Cl6 0.02491 0.00069 -0.02042
Cl7 -0.00949 0.00712 0.01013
Cl8 0.01355 0.01356 -0.00312
Cl9 -0.02393 -0.01124 -0.00436
Cl10 0.00414 0.00163 -0.00789
Cl11 -0.01187 -0.00402 0.02856
Cl12 0.02140 0.01421 0.00808
Br1 -0.00469 0.00937 0.01196
Br2 -0.02556 0.01159 0.00794
Br3 0.01153 -0.01246 -0.02020
Br4 0.01097 -0.00753 -0.00409
Br5 -0.00646 0.00127 -0.00465
Br6 -0.01073 0.00387 0.00087
Br7 0.00889 -0.00228 -0.00094
Br8 0.00762 -0.00278 -0.00198
Br9 -0.00961 0.00378 0.00207
Br10 -0.01347 0.00142 0.00665
Br11 0.01897 -0.01323 -0.00768
Br12 0.01093 -0.00948 -0.00440
Sr1 0.01533 0.02401 0.00964
Sr2 -0.00855 -0.02354 -0.01193
Sr3 0.01600 0.02270 0.00895
Sr4 -0.00684 0.01205 0.02357
Sr5 -0.01196 -0.02613 -0.01407
Sr6 0.00759 0.01653 0.00568
Sr7 0.00154 -0.01524 -0.02484
Sr8 -0.00545 0.01533 0.02765
Ba1 -0.01046 -0.02523 -0.00748
Ba2 0.00872 -0.00968 -0.03077
Ba3 -0.02219 0.00139 0.02363
Ba4 0.01082 -0.00776 -0.02408

strain xz -2%
stress -0.0570 -0.0341 0.0070 -0.0565 -0.3911 -0.0166
ε∞ 3.326012 3.331200 3.335176 0.002454 0.008147 0.000590
Cl1 0.03197 0.01079 0.01705
Cl2 -0.00243 0.00082 0.01211
Cl3 0.00506 -0.00198 -0.01362
Cl4 -0.03679 -0.02681 -0.02798
Cl5 0.01035 0.00781 -0.00163
Cl6 -0.02200 0.00064 0.02033
Cl7 0.00521 -0.00833 -0.00933
Cl8 -0.01165 -0.01350 -0.00162
Cl9 0.02448 0.01201 0.00789
Cl10 -0.00228 -0.00164 0.00777
Cl11 0.00995 0.00156 -0.02742
Cl12 -0.01994 -0.01226 -0.01361
Br1 0.00276 -0.00799 -0.01130
Br2 0.02579 -0.01047 -0.00772
Br3 -0.01142 0.01383 0.01830
Br4 -0.00833 0.00619 0.00534
Br5 0.00583 -0.00027 0.00169
Br6 0.01167 -0.00331 0.00172
Br7 -0.00937 0.00074 0.00127
Br8 -0.00659 0.00382 0.00442
Br9 0.00766 -0.00595 -0.00360
Br10 0.01376 -0.00448 -0.00444
Br11 -0.01958 0.01335 0.00531
Br12 -0.00777 0.00977 0.00683
Sr1 -0.01009 -0.01697 -0.01493
Sr2 0.00214 0.02404 0.01492
Sr3 -0.01092 -0.02266 -0.01323
Sr4 0.00479 -0.01307 -0.02685
Sr5 0.00662 0.02645 0.01720
Sr6 -0.00150 -0.01701 -0.00846
Sr7 0.00151 0.01990 0.02568
Sr8 0.00268 -0.01846 -0.03144
Ba1 0.00521 0.02190 0.01071
Ba2 -0.00351 0.01133 0.03693
Ba3 0.01715 -0.00533 -0.02577
Ba4 -0.01041 0.00555 0.02746

strain xy +2%
stress -0.0415 -0.0709 0.0363 0.0130 0.0129 0.4238
ε∞ 3.324001 3.333064 3.335287 -0.000785 0.004561 -0.005523
Cl1 0.00796 0.01048 -0.01971
Cl2 -0.01685 0.02299 -0.00875
Cl3 0.01532 -0.02663 0.01021
Cl4 -0.00574 -0.00485 0.03502
Cl5 -0.00054 0.00644 -0.01596
Cl6 -0.01040 0.01161 -0.00837
Cl7 0.01770 -0.02272 0.01745
Cl8 -0.00203 -0.00801 0.02081
Cl9 0.01167 0.00879 -0.02089
Cl10 -0.01008 0.00837 -0.00785
Cl11 0.01334 -0.02744 0.00498
Cl12 -0.00054 -0.00704 0.02036
Br1 -0.00558 -0.01071 0.01317
Br2 -0.02304 0.00312 0.01345
Br3 0.01226 -0.00421 -0.01780
Br4 0.01040 0.01444 -0.01114
Br5 -0.02755 0.00124 -0.00045
Br6 -0.02133 -0.01642 0.00718
Br7 0.02723 0.00869 -0.00249
Br8 0.02822 0.01313 -0.00215
Br9 -0.02531 -0.00624 0.00781
Br10 -0.02302 -0.00290 0.00784
Br11 0.02269 0.00784 -0.01654
Br12 0.00819 0.00527 -0.00950
Sr1 0.00802 -0.01815 0.01868
Sr2 -0.01317 0.03367 -0.02430
Sr3 0.01328 -0.02796 0.02263
Sr4 0.00882 -0.00662 0.01340
Sr5 -0.01759 0.02558 -0.02732
Sr6 0.00137 -0.03087 0.01717
Sr7 -0.00802 0.01889 -0.02000
Sr8 0.01283 -0.01254 0.01944
Ba1 0.00105 0.01562 -0.02193
Ba2 -0.00955 0.01710 -0.01235
Ba3 0.01517 -0.01611 0.00421
Ba4 -0.01519 0.01614 -0.00631

strain xy -2%
stress -0.0057 0.0273 -0.0543 -0.0107 -0.0177 -0.4149
ε∞ 3.321377 3.329863 3.341942 -0.000558 0.007527 0.003720
Cl1 -0.01017 -0.00757 0.02045
Cl2 0.01438 -0.02007 0.00672
Cl3 -0.01292 0.02398 -0.00857
Cl4 0.00754 0.00446 -0.03596
Cl5 -0.00103 -0.00639 0.01719
Cl6 0.00754 -0.01029 0.00791
Cl7 -0.01658 0.02201 -0.01597
Cl8 0.00457 0.00704 -0.02184
Cl9 -0.01160 -0.00663 0.02056
Cl10 0.00706 -0.00885 0.00699
Cl11 -0.00870 0.02432 -0.00325
Cl12 0.00261 0.00817 -0.02178
Br1 0.00751 0.01297 -0.01256
Br2 0.02175 -0.00322 -0.01260
Br3 -0.01126 0.00565 0.01543
Br4 -0.01237 -0.01628 0.01215
Br5 0.02959 -0.00001 -0.00293
Br6 0.02223 0.01556 -0.00480
Br7 -0.02773 -0.00959 0.00285
Br8 -0.03027 -0.01414 0.00469
Br9 0.02629 0.00565 -0.00949
Br10 0.02201 -0.00074 -0.00527
Br11 -0.02284 -0.00655 0.01394
Br12 -0.00925 -0.00498 0.01202
Sr1 -0.00591 0.01825 -0.02032
Sr2 0.00817 -0.02596 0.02418
Sr3 -0.01061 0.02112 -0.02325
Sr4 -0.01043 0.01071 -0.01374
Sr5 0.01454 -0.01794 0.02671
Sr6 0.00171 0.02388 -0.01686
Sr7 0.00993 -0.01992 0.01741
Sr8 -0.01379 0.01496 -0.01956
Ba1 -0.00166 -0.01015 0.02170
Ba2 0.01425 -0.02305 0.01434
Ba3 -0.02118 0.01882 -0.00291
Ba4 0.01661 -0.02524 0.00645
```

For the strain xx, ε∞ xx has the slope (3.299854 − 3.345796)/0.02 = -2.2971. The slope of the inverse is −ε∞⁻¹ (slope) ε∞⁻¹. Here and for the indices, ε∞ is the unstrained one of the permittivity's run, from a mesh of 2×2×2, whose xx, yy, zz, yz, xz and xy are 3.3373, 3.3402, 3.3426, -0.0012, 0.0059, -0.0034. With the light's pairs xx, yy, zz, yz, xz and xy as rows and the strains as columns, and averaged over the symmetry, p with the atoms held is:

```
 0.206   0.153   0.145   0.005   0.014  -0.006
 0.157   0.200   0.157  -0.013  -0.001  -0.007
 0.145   0.156   0.209   0.008  -0.016   0.015
 0.006  -0.011   0.009   0.024   0.014   0.000
 0.014  -0.001  -0.016   0.014   0.010   0.007
-0.005  -0.007   0.015   0.000   0.006   0.021
```

The strain's forces shift the atoms by the inverse of the force constants times those forces, and the Raman tensors turn the shifts into a further change of ε∞, 4π/V times their product. That adds:

```
-0.010   0.001   0.002  -0.001   0.005  -0.003
 0.009  -0.003   0.010  -0.002   0.001   0.002
 0.004   0.002  -0.002  -0.002   0.001   0.000
 0.002   0.002   0.000  -0.005   0.000   0.000
 0.007   0.001   0.002  -0.001  -0.008   0.001
-0.002   0.001  -0.001   0.000   0.001  -0.004
```

So the whole tensor is:

```
 0.196   0.154   0.146   0.004   0.019  -0.008
 0.165   0.197   0.167  -0.015   0.001  -0.006
 0.149   0.158   0.208   0.007  -0.015   0.015
 0.008  -0.009   0.009   0.019   0.014   0.000
 0.021   0.000  -0.014   0.013   0.002   0.007
-0.007  -0.006   0.015   0.000   0.007   0.017
```

The strain zz was repeated from a mesh of 3×3×3, which returned these values of ε∞ for its two senses:

```
3.319103 3.321907 3.318991 -0.002164 0.007612 -0.004518
3.351609 3.357157 3.366254 -0.000132 0.004138 -0.001187
```

Its largest entry is p₃₃ = 0.208. The tests of the frequencies move the ions' part by up to 0.0000, and the Raman tensors' error by up to 0.0004. That repeat moves its column by up to 0.0021. In quadrature, and rounded up, that is ±0.003. The cutoff and the size of the strains weren't tested.

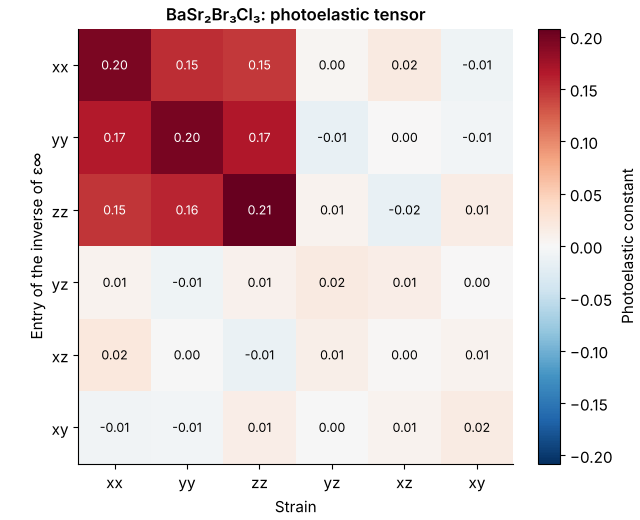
The photoelastic constants of ordering F1-22 (P1), with the atoms free: the change of each entry of the inverse of ε∞ for each strain.

The same stresses and forces give the elastic constants in GPa, with the atoms free:

```
64.4  26.5  23.0   2.2   2.6  -1.4
26.5  66.6  29.7  -0.4   1.3  -1.0
23.0  29.7  63.7   1.8  -3.2   1.4
 2.2  -0.4   1.8  17.8   2.8  -0.6
 2.6   1.3  -3.2   2.8  16.3   0.8
-1.4  -1.0   1.4  -0.6   0.8  18.0
```

Their inverse gives the strains for a pressure of 1 GPa as -0.9417, -0.7264, -0.8957, 0.1906, -0.0011, -0.0399%. Through p, ε∞ then changes by 0.04745, 0.05025 and 0.04921 along x, y and z, and over 2n that is 0.01299, 0.01375 and 0.01346 in the index for each GPa.

Sound bends light in proportion to n⁶p²/ρv³. The density ρ is 4289 kg/m³, and the speed v of a compression along each axis, taken as √(C/ρ) with that axis's own constant, is 3874, 3941 and 3854 m/s. With the light's polarisation as rows and the sound's direction as columns, the figures in 10⁻¹⁵ s³/kg are:

```
5.71  3.36  3.23
4.09  5.48  4.21
3.33  3.54  6.56
```

That leaves out the coupling to shear waves along an axis of low symmetry.

The error bars are numerical, and rounded up. They leave out the functional's own error, which is usually the larger, and all effects of temperature.

```
Our DFT code, r²SCAN+rVV10, the stress and forces of a strained cell: 36 atoms (P1 at rest), 3×3×3 k-points, 500 eV, 11 s (median of 12 runs) on one NVIDIA GB200 GPU
Our DFT code, r²SCAN, ε∞ of a strained cell: 36 atoms (P1 at rest), 2×2×2 k-points, 500 eV, 25 s (median of 12 runs) on one NVIDIA GB200 GPU
Our DFT code, r²SCAN, ε∞ of a strained cell, from a finer mesh: 36 atoms (P1 at rest), 3×3×3 k-points, 500 eV, 53 s (median of 2 runs) on one NVIDIA GB200 GPU
```
